# Piezoelectricity, polarisation and second harmonics: Mn5Co3F26, polymorph F2

The nominal charges in Mn5Co3F26 are Mn +4, Co +2 and F -1.

The state of this polymorph that was run is F2-14.

## Strained cells

The point group 1 has no inversion centre, so a strain can polarise the crystal. The relaxed cell was strained in each of the six ways, in both senses, with the atoms held at their fractional places. Each cell gave its polarisation as a Berry phase, its stress and its forces, in r²SCAN+rVV10 with a Hubbard U of 5.87 eV on Co and 5.44 eV on Mn in our DFT code, on a mesh of 7×6×2 k-points. Shears are engineering strains, and a positive stress is a tension. The phases are along the cell's three vectors, in cycles, and only their changes mean anything. For each cell our DFT code printed the axis, the mesh, and the electronic, ionic and total phases, and returned the stress in GPa, as xx, yy, zz, yz, xz and xy, and the forces in eV/Å:

```
strain xx +1%
b1 7×6×2 0.26325401 149.76537123 150.02862525
b2 7×6×2 0.15690170 159.84384354 160.00074524
b3 7×6×2 0.16538254 166.82139899 166.98678153
stress 1.9414 1.1534 0.5416 0.0217 0.1118 0.0756
F1 -0.16879 -0.04642 -0.05365
F2 0.12016 0.01191 0.05790
F3 -0.00869 -0.02529 0.03427
F4 0.01379 0.02884 -0.03023
F5 -0.11867 -0.03180 -0.05142
F6 -0.05529 0.00579 0.00445
F7 0.05267 -0.00504 -0.00999
F8 -0.02909 -0.01621 0.02680
F9 0.04498 0.00804 0.07078
F10 -0.00477 0.02882 0.03664
F11 0.00921 -0.02604 -0.03490
F12 -0.05903 -0.00052 -0.01129
F13 0.00914 0.02128 -0.03976
F14 -0.17088 0.04794 -0.05780
F15 -0.00988 -0.02553 0.03634
F16 -0.03500 -0.00583 -0.03780
F17 0.00467 0.02945 -0.03698
F18 0.05947 0.00020 -0.00403
F19 0.04985 -0.00644 -0.04263
F20 0.05258 0.00451 -0.00168
F21 -0.05151 -0.00504 0.00677
F22 0.11960 0.02677 0.04124
F23 -0.04767 0.00526 0.04329
F24 0.16772 0.04704 0.05608
F25 -0.12969 -0.01848 -0.04607
F26 0.17077 -0.04638 0.05425
Mn1 -0.00608 -0.00340 0.01059
Mn2 0.00595 0.00646 0.00857
Mn3 -0.00395 -0.00363 -0.00722
Mn4 0.00303 0.00272 0.00836
Mn5 0.00479 -0.00340 -0.00512
Co1 0.00047 -0.00077 0.00584
Co2 -0.00217 -0.00156 -0.00852
Co3 0.01228 -0.00322 -0.02311

strain xx -1%
b1 7×6×2 0.26330239 149.76537123 150.02867363
b2 7×6×2 0.15702486 159.84384354 160.00086839
b3 7×6×2 0.16506956 166.82139899 166.98646855
stress -2.0745 -1.2486 -0.5810 -0.0263 -0.1251 -0.0844
F1 0.18469 0.05474 0.05935
F2 -0.13234 -0.01744 -0.06369
F3 0.01182 0.02403 -0.03709
F4 -0.01779 -0.02712 0.03298
F5 0.12965 0.03818 0.05629
F6 0.05665 -0.00507 -0.00562
F7 -0.05383 0.00441 0.00983
F8 0.03549 0.01255 -0.02964
F9 -0.04534 -0.00809 -0.07190
F10 0.00778 -0.02772 -0.03987
F11 -0.01251 0.02485 0.03755
F12 0.06060 0.00050 0.00924
F13 -0.01235 -0.02009 0.04335
F14 0.18711 -0.05690 0.06342
F15 0.01285 0.02458 -0.03922
F16 0.03583 0.00558 0.03826
F17 -0.00795 -0.02803 0.03980
F18 -0.06082 -0.00027 0.00584
F19 -0.05131 0.00622 0.04378
F20 -0.05391 -0.00388 0.00239
F21 0.05261 0.00435 -0.00713
F22 -0.13116 -0.03292 -0.04567
F23 0.04905 -0.00510 -0.04431
F24 -0.18394 -0.05593 -0.06181
F25 0.14278 0.02487 0.05107
F26 -0.18713 0.05499 -0.06007
Mn1 0.00616 0.00376 -0.00850
Mn2 -0.00663 -0.00750 -0.00780
Mn3 0.00427 0.00484 0.00566
Mn4 -0.00209 -0.00306 -0.00833
Mn5 -0.00455 0.00392 0.00483
Co1 -0.00031 0.00083 -0.00498
Co2 0.00231 0.00144 0.00769
Co3 -0.01569 0.00446 0.02426

strain yy +1%
b1 7×6×2 0.26336142 149.76537123 150.02873265
b2 7×6×2 0.15701098 159.84384354 160.00085452
b3 7×6×2 0.16535705 166.82139899 166.98675604
stress 1.1493 2.1303 0.3146 -0.0676 0.1001 -0.0631
F1 -0.03447 -0.00453 -0.04226
F2 0.02917 -0.00611 0.05111
F3 0.04125 -0.18287 0.05756
F4 -0.01495 0.14361 -0.05069
F5 -0.02948 0.00389 -0.05063
F6 -0.01006 0.01278 -0.00423
F7 0.00809 -0.01329 0.00372
F8 0.02516 -0.13185 0.04474
F9 0.00934 0.00170 0.02270
F10 0.04240 0.18527 0.05416
F11 -0.04351 -0.18935 -0.05860
F12 -0.00873 0.00128 -0.02321
F13 -0.02805 0.13129 -0.06219
F14 -0.03561 0.00363 -0.04103
F15 0.00978 -0.13353 0.07069
F16 -0.00299 -0.00145 -0.00392
F17 -0.04155 0.18291 -0.05619
F18 0.00789 -0.00241 0.00595
F19 0.00180 -0.00527 -0.00327
F20 0.00479 0.01327 0.00347
F21 -0.00656 -0.01250 -0.00619
F22 0.02116 -0.01790 0.03322
F23 -0.00136 0.00515 0.00261
F24 0.03479 0.00324 0.03765
F25 -0.03311 0.00723 -0.03718
F26 0.03413 -0.00311 0.04175
Mn1 -0.00507 0.00523 0.00609
Mn2 0.01281 -0.00900 -0.02122
Mn3 -0.00746 0.00020 0.01870
Mn4 0.00014 -0.00142 -0.01982
Mn5 0.00313 0.00522 0.00036
Co1 0.00168 -0.00132 0.00298
Co2 -0.00089 -0.00063 -0.00509
Co3 0.01634 0.01060 0.02820

strain yy -1%
b1 7×6×2 0.26318939 149.76537123 150.02856062
b2 7×6×2 0.15690933 159.84384354 160.00075287
b3 7×6×2 0.16509323 166.82139899 166.98649222
stress -1.2531 -2.2953 -0.3394 0.0805 -0.1103 0.0724
F1 0.03419 0.00107 0.04504
F2 -0.02917 0.00883 -0.05433
F3 -0.05004 0.20235 -0.06329
F4 0.02090 -0.15917 0.05581
F5 0.02890 -0.00737 0.05449
F6 0.01018 -0.01312 0.00344
F7 -0.00799 0.01365 -0.00424
F8 -0.03131 0.14538 -0.04942
F9 -0.00935 -0.00141 -0.02304
F10 -0.05111 -0.20450 -0.06000
F11 0.05256 0.20925 0.06406
F12 0.00863 -0.00149 0.02126
F13 0.03399 -0.14483 0.06806
F14 0.03549 -0.00033 0.04358
F15 -0.01470 0.14792 -0.07749
F16 0.00295 0.00146 0.00386
F17 0.04977 -0.20142 0.06182
F18 -0.00794 0.00260 -0.00450
F19 -0.00177 0.00523 0.00349
F20 -0.00457 -0.01368 -0.00290
F21 0.00638 0.01278 0.00615
F22 -0.01893 0.02369 -0.03560
F23 0.00141 -0.00524 -0.00272
F24 -0.03475 0.00005 -0.04043
F25 0.03276 -0.01060 0.03996
F26 -0.03399 -0.00030 -0.04465
Mn1 0.00523 -0.00593 -0.00401
Mn2 -0.01315 0.01073 0.02323
Mn3 0.00743 -0.00112 -0.02119
Mn4 -0.00053 0.00153 0.02081
Mn5 -0.00309 -0.00586 -0.00073
Co1 -0.00201 0.00145 -0.00209
Co2 0.00133 0.00061 0.00414
Co3 -0.01772 -0.01221 -0.02861

strain zz +1%
b1 7×6×2 0.26380458 149.76537123 150.02917581
b2 7×6×2 0.15698610 159.84384354 160.00082964
b3 7×6×2 0.16545260 166.82139899 166.98685159
stress 0.5296 0.3114 3.0608 0.0903 -0.0830 -0.0018
F1 -0.00725 0.01106 -0.02406
F2 0.01435 -0.00180 0.03545
F3 -0.01102 -0.00949 0.02407
F4 0.00145 0.01011 -0.02485
F5 -0.00688 0.01890 -0.05215
F6 -0.10032 0.02276 0.09512
F7 0.09896 -0.02420 -0.17840
F8 -0.01169 -0.00328 0.02932
F9 0.14001 0.03167 0.39464
F10 -0.00957 0.00184 0.01946
F11 0.01003 -0.00417 -0.01463
F12 -0.08992 0.01074 0.11544
F13 0.01892 0.00487 -0.04834
F14 -0.00807 -0.00831 -0.01648
F15 -0.00409 -0.01149 0.03143
F16 -0.11134 -0.02601 -0.37004
F17 0.00906 0.00326 -0.02216
F18 0.11274 -0.00459 -0.10158
F19 0.10930 -0.02526 -0.35150
F20 0.09790 0.02271 -0.08149
F21 -0.10228 -0.02335 0.18062
F22 0.00210 -0.00630 0.02917
F23 -0.11182 0.02358 0.35841
F24 0.01170 -0.00994 0.02615
F25 -0.01119 -0.00368 -0.02459
F26 0.00662 0.01050 0.02204
Mn1 -0.00533 -0.00008 0.02895
Mn2 -0.05367 0.01317 0.07743
Mn3 0.05082 -0.00896 -0.07173
Mn4 0.07478 0.01544 0.18403
Mn5 0.01193 0.00267 -0.04259
Co1 0.01259 -0.00328 0.03793
Co2 -0.01489 -0.00472 -0.03722
Co3 -0.12392 -0.02439 -0.22793

strain zz -1%
b1 7×6×2 0.26279317 149.76537123 150.02816440
b2 7×6×2 0.15694325 159.84384354 160.00078679
b3 7×6×2 0.16506996 166.82139899 166.98646895
stress -0.5940 -0.3426 -3.3784 -0.1055 0.0969 0.0023
F1 0.00825 -0.01070 0.02378
F2 -0.01531 0.00153 -0.03441
F3 0.01098 0.01118 -0.02417
F4 -0.00192 -0.01087 0.02676
F5 0.00821 -0.01895 0.05257
F6 0.11441 -0.02601 -0.10560
F7 -0.11299 0.02774 0.19458
F8 0.01239 0.00371 -0.03147
F9 -0.15614 -0.03551 -0.43016
F10 0.00937 -0.00292 -0.01951
F11 -0.00977 0.00549 0.01313
F12 0.10329 -0.01241 -0.12934
F13 -0.01943 -0.00632 0.04872
F14 0.00948 0.00734 0.01505
F15 0.00454 0.01222 -0.03019
F16 0.12730 0.02992 0.41207
F17 -0.00923 -0.00384 0.02165
F18 -0.12816 0.00547 0.11281
F19 -0.12556 0.02914 0.39008
F20 -0.11249 -0.02635 0.08838
F21 0.11685 0.02675 -0.19890
F22 -0.00301 0.00607 -0.03114
F23 0.12843 -0.02721 -0.39758
F24 -0.01353 0.00924 -0.02652
F25 0.01232 0.00469 0.02651
F26 -0.00797 -0.00976 -0.02197
Mn1 0.00621 0.00027 -0.02854
Mn2 0.06157 -0.01473 -0.09178
Mn3 -0.05811 0.01036 0.08560
Mn4 -0.08482 -0.01778 -0.20814
Mn5 -0.01365 -0.00291 0.04738
Co1 -0.01376 0.00358 -0.03924
Co2 0.01649 0.00506 0.03882
Co3 0.13575 0.02653 0.25074

strain yz +2%
b1 7×6×2 0.26333240 149.76537123 150.02870363
b2 7×6×2 0.15673498 159.84384354 160.00057852
b3 7×6×2 0.16544689 166.82139899 166.98684588
stress 0.0305 -0.1626 0.1783 0.8313 -0.0028 0.2516
F1 -0.04529 -0.07962 -0.01638
F2 0.03379 0.07426 0.01080
F3 -0.04935 0.11027 -0.07785
F4 0.02442 -0.08107 0.06016
F5 -0.05164 -0.08822 0.00390
F6 -0.00522 0.04546 0.04659
F7 0.00905 -0.05588 -0.04928
F8 -0.04300 0.09282 -0.06202
F9 0.02523 0.03405 0.06293
F10 0.04352 0.10627 0.05691
F11 -0.04206 -0.10835 -0.06412
F12 -0.01480 0.02431 0.02511
F13 0.05634 -0.11277 0.05762
F14 0.04674 -0.07606 0.02868
F15 -0.03032 0.10524 -0.06538
F16 -0.02097 -0.04245 -0.05760
F17 0.04734 -0.11644 0.06395
F18 0.01589 -0.04750 -0.01238
F19 0.02069 -0.06867 -0.05599
F20 -0.00186 -0.02598 0.04694
F21 0.00762 0.05752 -0.05074
F22 0.04486 0.06479 0.02617
F23 -0.01990 0.06808 0.05167
F24 0.04391 0.06616 0.02338
F25 -0.02877 -0.04878 -0.02390
F26 -0.04827 0.07890 -0.02109
Mn1 0.00482 0.01223 -0.00332
Mn2 -0.00951 -0.01200 0.03167
Mn3 -0.00124 0.00497 -0.01961
Mn4 0.01193 0.00088 0.04093
Mn5 -0.00309 -0.01402 0.00777
Co1 -0.00065 0.00124 -0.00710
Co2 -0.00382 -0.00329 -0.01198
Co3 -0.01638 0.03364 -0.04648

strain yz -2%
b1 7×6×2 0.26327656 149.76537123 150.02864780
b2 7×6×2 0.15719144 159.84384354 160.00103498
b3 7×6×2 0.16499695 166.82139899 166.98639594
stress -0.0653 0.1330 -0.2120 -0.8218 0.0032 -0.2491
F1 0.04710 0.07878 0.01912
F2 -0.03599 -0.07340 -0.01629
F3 0.04538 -0.10433 0.07591
F4 -0.02178 0.07685 -0.05749
F5 0.05241 0.08573 0.00025
F6 0.00509 -0.04440 -0.04970
F7 -0.00924 0.05510 0.05119
F8 0.04061 -0.08875 0.05935
F9 -0.02485 -0.03193 -0.06406
F10 -0.04773 -0.11248 -0.05972
F11 0.04609 0.11464 0.06670
F12 0.01513 -0.02414 -0.02759
F13 -0.05414 0.10763 -0.05278
F14 -0.04480 0.07620 -0.02632
F15 0.02605 -0.09784 0.05971
F16 0.01990 0.04010 0.05946
F17 -0.04308 0.11011 -0.06111
F18 -0.01540 0.04710 0.01616
F19 -0.02083 0.06671 0.05946
F20 0.00158 0.02663 -0.04541
F21 -0.00759 -0.05852 0.04811
F22 -0.04599 -0.06433 -0.02870
F23 0.01987 -0.06635 -0.05457
F24 -0.04601 -0.06591 -0.02478
F25 0.02929 0.04804 0.02642
F26 0.04634 -0.07960 0.01845
Mn1 -0.00568 -0.01195 0.00619
Mn2 0.01354 0.01062 -0.02924
Mn3 -0.00205 -0.00347 0.01616
Mn4 -0.01155 -0.00028 -0.04103
Mn5 0.00413 0.01499 -0.00816
Co1 0.00046 -0.00136 0.00825
Co2 0.00398 0.00245 0.01099
Co3 0.01975 -0.03262 0.04504

strain xz +2%
b1 7×6×2 0.26346247 149.76537123 150.02883370
b2 7×6×2 0.15707304 159.84384354 160.00091658
b3 7×6×2 0.16551541 166.82139899 166.98691440
stress 0.2049 0.1912 -0.2387 -0.0090 1.2234 0.1048
F1 -0.09623 -0.03873 -0.06571
F2 0.10101 0.06288 0.05602
F3 0.05758 -0.04637 0.01719
F4 -0.06383 0.05335 -0.00953
F5 -0.09137 -0.05771 -0.05808
F6 0.06677 -0.00305 -0.16685
F7 -0.08965 0.00812 0.17696
F8 0.05581 -0.04748 0.01410
F9 0.11887 0.02471 0.25955
F10 0.06358 0.04655 0.01883
F11 -0.06031 -0.04566 -0.02049
F12 0.05404 -0.00990 -0.13819
F13 -0.06884 0.05985 0.00488
F14 -0.10109 0.04261 -0.07033
F15 0.07522 -0.05963 0.00081
F16 -0.10262 -0.02125 -0.23601
F17 -0.06264 0.04606 -0.02067
F18 -0.06798 0.01254 0.18397
F19 -0.14801 0.02457 0.26519
F20 -0.04160 -0.00365 0.16638
F21 0.09025 0.00624 -0.18487
F22 0.08710 0.04823 0.05809
F23 0.14650 -0.02292 -0.26150
F24 0.09651 0.04269 0.07669
F25 -0.09766 -0.05716 -0.05778
F26 0.09827 -0.04037 0.06426
Mn1 0.02145 -0.00401 -0.02802
Mn2 0.05996 -0.01856 -0.15466
Mn3 -0.05817 0.01442 0.13678
Mn4 0.06159 0.01713 0.19774
Mn5 -0.02392 -0.00438 0.04466
Co1 0.00682 -0.00180 0.02172
Co2 -0.01003 -0.00173 -0.02202
Co3 -0.07736 -0.02558 -0.26914

strain xz -2%
b1 7×6×2 0.26314597 149.76537123 150.02851720
b2 7×6×2 0.15685807 159.84384354 160.00070161
b3 7×6×2 0.16495561 166.82139899 166.98635460
stress -0.2681 -0.2285 0.1205 -0.0029 -1.2144 -0.1064
F1 0.10427 0.04274 0.06545
F2 -0.10918 -0.06689 -0.05747
F3 -0.05839 0.04783 -0.01592
F4 0.06421 -0.05414 0.00897
F5 0.09736 0.06036 0.05935
F6 -0.05934 0.00047 0.15881
F7 0.08352 -0.00576 -0.16922
F8 -0.05611 0.04817 -0.01380
F9 -0.12477 -0.02711 -0.28221
F10 -0.06476 -0.04815 -0.01832
F11 0.06134 0.04711 0.01920
F12 -0.04696 0.00883 0.13016
F13 0.06732 -0.05998 -0.00417
F14 0.10850 -0.04678 0.06982
F15 -0.07484 0.06041 -0.00172
F16 0.10614 0.02341 0.25478
F17 0.06354 -0.04731 0.01981
F18 0.05958 -0.01160 -0.17454
F19 0.14002 -0.02137 -0.24034
F20 0.03501 0.00160 -0.16234
F21 -0.08414 -0.00396 0.17553
F22 -0.09171 -0.05060 -0.05785
F23 -0.13886 0.02012 0.23741
F24 -0.10401 -0.04672 -0.07632
F25 0.10348 0.06050 0.05766
F26 -0.10626 0.04442 -0.06411
Mn1 -0.02218 0.00398 0.02873
Mn2 -0.05395 0.01756 0.14444
Mn3 0.05351 -0.01358 -0.12991
Mn4 -0.06396 -0.01837 -0.20888
Mn5 0.02463 0.00430 -0.04204
Co1 -0.00716 0.00194 -0.02183
Co2 0.01062 0.00195 0.02323
Co3 0.08353 0.02663 0.28764

strain xy +2%
b1 7×6×2 0.26347013 149.76537123 150.02884136
b2 7×6×2 0.15733900 159.84384354 160.00118253
b3 7×6×2 0.16527640 166.82139899 166.98667539
stress 0.0682 -0.2382 -0.0274 0.2502 0.0933 2.3718
F1 -0.16429 -0.08770 -0.06073
F2 0.15630 0.10199 0.05952
F3 -0.07454 0.16928 -0.07100
F4 0.09389 -0.19146 0.06961
F5 -0.11721 -0.07058 -0.07525
F6 0.01165 -0.02522 -0.00256
F7 -0.01225 0.02733 0.00845
F8 -0.03956 0.12617 -0.06254
F9 0.01050 0.00860 0.02708
F10 0.07822 0.15922 0.06097
F11 -0.07468 -0.16343 -0.06234
F12 0.00746 -0.02991 -0.00783
F13 0.06164 -0.11893 0.08462
F14 0.18904 -0.09719 0.07565
F15 -0.09174 0.17111 -0.06909
F16 -0.00828 -0.00982 -0.01955
F17 0.07987 -0.17153 0.06969
F18 -0.00671 0.02471 0.01093
F19 -0.01762 0.02450 0.02212
F20 0.01031 0.02268 -0.00289
F21 -0.01008 -0.02463 0.00473
F22 0.11403 0.05462 0.06024
F23 0.01550 -0.02545 -0.02200
F24 0.16397 0.09062 0.06292
F25 -0.17854 -0.10164 -0.06695
F26 -0.18472 0.09250 -0.07164
Mn1 -0.00128 -0.00972 -0.00320
Mn2 0.02368 0.02278 -0.00839
Mn3 -0.01733 -0.01514 0.00840
Mn4 0.00992 0.00152 0.01425
Mn5 -0.00419 0.01639 -0.00274
Co1 -0.00278 0.00122 -0.00270
Co2 -0.00099 -0.00070 -0.00022
Co3 -0.01918 0.02783 -0.02761

strain xy -2%
b1 7×6×2 0.26307471 149.76537123 150.02844594
b2 7×6×2 0.15657631 159.84384354 160.00041985
b3 7×6×2 0.16513451 166.82139899 166.98653350
stress -0.2520 0.0323 -0.0193 -0.2507 -0.1185 -2.3773
F1 0.18218 0.09199 0.07130
F2 -0.17260 -0.10850 -0.06913
F3 0.07365 -0.15390 0.06308
F4 -0.08962 0.17365 -0.06218
F5 0.13147 0.07408 0.08697
F6 -0.01017 0.02367 0.00201
F7 0.01109 -0.02561 -0.00836
F8 0.04180 -0.11392 0.05477
F9 -0.01139 -0.00843 -0.02788
F10 -0.07929 -0.17491 -0.06941
F11 0.07545 0.17934 0.07020
F12 -0.00560 0.02961 0.00657
F13 -0.06090 0.10659 -0.07395
F14 -0.16993 0.09176 -0.06528
F15 0.08818 -0.15574 0.06073
F16 0.01050 0.01100 0.02200
F17 -0.07908 0.15651 -0.06150
F18 0.00508 -0.02407 -0.00955
F19 0.01617 -0.02376 -0.02096
F20 -0.01175 -0.02447 0.00346
F21 0.01114 0.02626 -0.00521
F22 -0.12756 -0.05502 -0.06946
F23 -0.01375 0.02461 0.02109
F24 -0.18242 -0.09566 -0.07330
F25 0.19772 0.10855 0.07592
F26 0.16617 -0.08783 0.06107
Mn1 0.00151 0.01044 0.00445
Mn2 -0.02644 -0.02152 0.01072
Mn3 0.01969 0.01508 -0.01173
Mn4 -0.01174 -0.00172 -0.01601
Mn5 0.00396 -0.01590 0.00252
Co1 0.00253 -0.00128 0.00318
Co2 0.00161 0.00080 -0.00064
Co3 0.01234 -0.03169 0.02446
```

A change of one cycle is a polarisation of one electron's charge times that vector over the volume. For the strain zz the phases change by 0.00101, 0.00004, 0.00038 over 2%. Multiplying by the unstrained vectors, dividing by 400.56 Å³ and by the strain, and taking 1 e/Å² as 16.022 C/m² gives 0.012, 0.001, 0.012 C/m² along x, y and z. Here and below a 3×6 matrix has the polarisation along x, y and z as rows and the strains xx, yy, zz, yz, xz and xy as columns. With the atoms held, and averaged over the symmetry, the piezoelectric tensor e in C/m² is:

```
 0.001   0.003   0.012   0.001   0.003   0.002
-0.001   0.001   0.001  -0.002   0.001   0.004
 0.010   0.008   0.012   0.007   0.009   0.002
```

Real atoms don't stay put. The strain's forces on them, Λ, shift them by Φ⁻¹Λ, where Φ is the force constants, and the Born charges turn those shifts into a polarisation. The shifts, in Å for a strain of 1, are the following for one atom of each site, along x, y and z:

| Site | xx | yy | zz | yz | xz | xy |
| --- | --- | --- | --- | --- | --- | --- |
| F1 | -1.63 0.33 -1.04 | -0.70 0.07 -0.86 | 0.49 0.07 0.04 | 0.08 -0.86 0.04 | -0.37 -0.08 -0.39 | -0.18 -0.44 -0.80 |
| F2 | 1.66 -1.50 1.57 | 1.18 -0.93 0.85 | -0.38 -0.80 -2.15 | -0.18 0.10 -0.02 | 0.06 -0.10 0.06 | 0.43 0.68 0.24 |
| F3 | -1.21 -0.92 1.07 | -1.22 -2.55 0.80 | 0.14 0.11 1.91 | 0.12 0.12 -0.50 | 0.15 -0.05 0.16 | 0.08 -0.02 -1.07 |
| F4 | 1.43 0.13 -0.80 | 1.80 2.36 -0.43 | -0.25 -1.01 -3.18 | -0.09 -1.07 -0.02 | -0.58 0.03 -0.01 | 0.15 -0.08 0.96 |
| F5 | -1.62 2.12 -1.97 | -1.27 1.70 -1.06 | 0.22 1.59 1.76 | 0.04 0.32 0.24 | -0.05 0.12 -0.12 | -0.41 -0.36 -1.00 |
| F6 | -1.45 0.36 0.09 | -0.10 1.41 0.04 | -1.05 -0.78 -1.73 | -0.03 0.18 -0.02 | 0.36 -0.26 -0.61 | -0.06 -0.49 0.05 |
| F7 | 1.41 -1.21 0.39 | 0.40 -1.54 0.29 | 1.40 -0.54 -0.15 | -0.19 -0.72 -0.25 | -0.50 0.16 0.59 | 0.20 0.96 -0.10 |
| F8 | -1.43 0.54 0.69 | -1.74 -1.61 0.20 | 0.04 1.66 3.22 | 0.09 1.37 0.22 | 0.57 -0.04 -0.08 | -0.12 -0.17 -1.29 |
| F9 | 2.32 2.30 -1.37 | 0.32 1.28 -0.27 | 1.45 1.75 3.62 | 0.50 1.60 0.16 | 0.76 0.49 0.43 | -0.27 0.50 0.05 |
| F10 | -0.97 0.13 1.24 | -1.30 1.78 0.69 | -0.22 -0.96 -0.14 | -0.23 0.48 0.10 | 0.45 -0.01 -0.12 | 0.23 0.54 1.01 |
| F11 | 1.24 -1.01 -0.56 | 1.44 -1.98 -0.51 | -0.15 -0.79 -1.39 | 0.25 -0.55 -0.35 | -0.21 -0.09 -0.09 | -0.09 -0.07 -0.96 |
| F12 | -1.91 0.44 -0.49 | -0.63 -0.25 -0.27 | -0.80 0.91 1.97 | 0.12 0.23 0.12 | 0.08 -0.19 -0.27 | 0.23 -1.54 0.05 |
| F13 | 1.09 1.94 -2.04 | 1.40 2.38 -0.94 | 0.12 1.51 1.94 | -0.17 0.28 0.15 | 0.01 0.26 0.48 | 0.14 -0.48 1.24 |
| F14 | -1.45 -1.23 -0.53 | -0.76 -1.18 -0.55 | -0.11 -0.86 -1.45 | -0.17 -0.68 -0.06 | -0.08 0.08 -0.65 | 0.53 0.16 0.65 |
| F15 | -1.19 -1.18 1.54 | -1.58 -1.58 0.75 | -0.09 -0.77 -2.20 | 0.30 0.08 0.00 | 0.09 -0.20 -0.50 | -0.57 0.79 -0.50 |
| F16 | -1.85 -1.52 1.22 | -0.07 -0.35 0.37 | -1.51 -0.89 -4.13 | -0.36 -1.48 -0.06 | -0.84 -0.37 -0.51 | -0.17 -0.17 0.10 |
| F17 | 0.91 0.08 -1.13 | 1.13 0.94 -0.62 | 0.49 0.00 0.11 | -0.22 -0.78 0.25 | -0.49 0.06 0.21 | 0.42 -0.57 1.06 |
| F18 | 1.73 0.25 -0.14 | 0.24 -0.40 -0.08 | 1.23 1.33 1.75 | -0.04 -0.17 0.22 | -0.33 0.45 0.58 | -0.06 1.08 -0.07 |
| F19 | 2.25 -1.56 1.16 | 0.58 -0.56 0.50 | 0.70 -0.84 -4.10 | 0.33 -1.61 -0.03 | -1.04 0.21 0.03 | -0.46 1.00 -0.15 |
| F20 | 1.50 0.37 0.53 | 0.34 1.16 0.26 | 0.63 -0.78 -1.98 | 0.08 -0.38 -0.01 | -0.17 -0.16 0.31 | -0.03 1.33 0.03 |
| F21 | -1.34 -1.23 -0.09 | -0.38 -1.26 -0.21 | -1.14 -0.88 0.45 | -0.02 0.48 -0.22 | 0.51 0.08 -0.53 | 0.07 -0.95 -0.04 |
| F22 | 1.33 0.33 0.62 | 1.08 -1.12 0.36 | -0.11 1.80 3.24 | -0.17 1.45 0.35 | 0.61 0.23 0.58 | 0.26 -0.35 1.08 |
| F23 | -2.44 2.39 -1.51 | -0.66 1.33 -0.69 | -0.81 1.62 3.95 | -0.28 1.98 0.20 | 1.13 -0.23 -0.02 | 0.05 -1.72 0.12 |
| F24 | 1.28 -1.11 1.13 | 0.54 -1.73 0.89 | 0.29 -0.01 1.83 | -0.08 0.22 -0.06 | 0.03 0.13 0.79 | 0.72 -0.29 0.77 |
| F25 | -1.36 0.47 -0.89 | -0.94 1.83 -0.48 | -0.02 -1.27 -3.13 | 0.20 -1.16 -0.32 | -0.54 -0.28 -0.57 | -0.81 0.18 -0.75 |
| F26 | 1.68 0.41 1.13 | 0.83 0.99 0.83 | -0.37 -0.91 -0.03 | 0.16 0.58 -0.09 | 0.35 -0.15 0.35 | -0.38 0.37 -0.66 |
| Mn1 | -0.16 -0.42 0.00 | -0.10 -0.84 0.08 | 0.36 0.05 0.96 | -0.01 -0.28 -0.06 | -0.16 0.01 0.17 | 0.23 -0.33 -0.02 |
| Mn2 | 0.19 -0.51 0.48 | 0.16 0.40 0.23 | -0.21 -0.94 -2.92 | 0.05 -0.62 -0.10 | -0.31 -0.11 -0.28 | -0.17 0.35 -0.03 |
| Mn3 | -0.21 1.26 -0.77 | -0.16 0.40 -0.40 | 0.06 1.64 2.78 | -0.06 0.93 0.24 | 0.34 0.12 0.26 | -0.05 -0.35 0.01 |
| Mn4 | 0.10 -0.51 0.65 | 0.20 0.38 0.23 | -0.30 -1.00 -3.02 | 0.00 -0.65 -0.12 | -0.34 -0.17 -0.16 | -0.11 0.45 0.07 |
| Mn5 | 0.11 -0.43 0.28 | 0.06 -0.10 0.06 | -0.22 -0.86 -0.78 | 0.01 -0.04 -0.11 | 0.13 -0.04 -0.14 | 0.06 0.25 0.01 |
| Co1 | 0.05 -0.39 0.17 | 0.09 -0.08 0.16 | -0.16 -0.87 -0.72 | -0.01 -0.04 -0.16 | 0.11 -0.05 -0.07 | 0.04 0.25 -0.01 |
| Co2 | -0.12 -0.42 0.03 | -0.13 -0.85 -0.11 | 0.28 0.04 0.94 | 0.01 -0.30 0.01 | -0.16 0.01 0.10 | 0.19 -0.36 -0.06 |
| Co3 | 0.07 1.29 -0.65 | -0.03 0.49 -0.09 | -0.03 1.67 2.75 | -0.01 1.04 0.27 | 0.41 0.15 0.01 | -0.09 -0.15 -0.01 |

They add this to e, in C/m²:

```
 0.009   0.020  -0.042  -0.007   0.007   0.005
 0.002  -0.001  -0.006   0.019  -0.013   0.031
 0.013   0.025  -0.002  -0.002  -0.023  -0.008
```

So the whole tensor is:

```
 0.010   0.023  -0.030  -0.006   0.010   0.007
 0.001   0.000  -0.005   0.017  -0.012   0.035
 0.023   0.033   0.010   0.005  -0.014  -0.006
```

Its largest entry has a size of 0.04 ± 0.01 C/m². None of the tests changes it in these digits.

The same shifts lower the elastic constants by ΛᵀΦ⁻¹Λ/V, from a mean of 248.0 GPa for C₁₁, C₂₂ and C₃₃ with the atoms held to 80.7. At zero field, in GPa, they are:

```
64.3  42.4   1.0   0.6  -2.0  -1.0
42.4  97.8   8.0   3.8  -3.5   2.8
 1.0   8.0  80.1  -3.1   6.1   0.4
 0.6   3.8  -3.1  16.4  -0.1  -2.7
-2.0  -3.5   6.1  -0.1  20.8  -1.3
-1.0   2.8   0.4  -2.7  -1.3  70.3
```

The response to a stress is d = e C⁻¹, in pC/N:

```
-0.02   0.32  -0.48  -0.50   0.67   0.08
 0.06  -0.11   0.03   1.13  -0.55   0.54
 0.19   0.21   0.16   0.26  -0.67  -0.10
```

Over all directions, the largest longitudinal coefficient, the charge on two faces for a force across them, is 0.9 ± 0.1 pC/N, along (-0.58, 0.35, 0.74). Worked out again, it changes by 0.02 with every frequency raised by 0.11%, as the tests moved the first frozen mode, with its noise added in quadrature. The strained cells' mesh, cutoff and step weren't tested, and aren't in these error bars. In Kelvin's form, which doubles the shear constants, the lowest eigenvalue of the elastic constants is 30.0 GPa.

The log of the vibrations tells of the spins and the U.

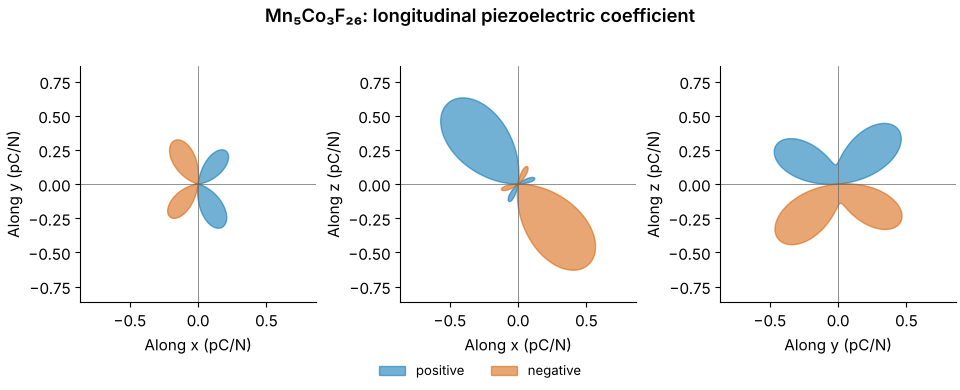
The longitudinal piezoelectric coefficient of polymorph F2 of Mn5Co3F26 in the three Cartesian planes. The distance from the centre is its size along that direction, and the colour its sign. A plane that looks empty has almost none.

## Polarisation

The point group 1 is polar. A polarisation has a meaning only against a non-polar reference, and the nearest centrosymmetric arrangement that was found in this cell needs an atom to move by 1.25 Å, so none is given.

## Second harmonics

The second-harmonic coefficients weren't calculated in these runs, since third-order perturbation theory was used only without spin.

The error bars are numerical, and rounded up. They leave out the functional's own error, which is usually the larger, and all effects of temperature.

```
Our DFT code, r²SCAN+rVV10+U with spin, the stress and forces of a strained cell: 34 atoms (P1 at rest), 7×6×2 k-points, 500 eV, 43 s (median of 12 runs) on one NVIDIA GB200 GPU
```

## Limits

All values are at 0 K, for a single domain.

Further known sources of error: a numerical error that none of the above covers.
